# Local structure and the atoms' vibrations: PoPtO3, polymorph S6

The nominal charges in PoPtO3 are Po +2, Pt +4 and O -2.

The potential here is PET-MAD (pet-mad-s v1.6.0), an open one that learned r²SCAN and covers these elements. It has no spin–orbit coupling, and no bar covers that. Po is given a mass of 208.98, and the heat and damage of radioactive decay are left out.

Total scattering and X-ray absorption fine structure see distances between atoms, blurred by vibration. Neighbours tend to move together, so the blur is less than their separate motions would give. For two atoms joined by the unit vector d, the mean square relative displacement is σ² = d·U₁·d + d·U₂·d − 2⟨(d·u₁)(d·u₂)⟩, where U is an atom's own mean square displacement and the last term is summed over all the phonons with their phases.

## Polymorph S6

The phonons are PET-MAD's, from a supercell of 400 atoms and a mesh of 16×12×10 wave vectors. Distances are those of its static structure, with no thermal expansion.

### Near contacts

Each row is a set of contacts that symmetry makes equal, in the first shell of its two elements. Two elements are listed if their shortest distance is within 1.25 times the larger of their nearest-neighbour distances. A shell ends at the widest gap in their distances that begins within 1.35 times the shortest. σ² is in Å². The last column is the share of the two atoms' separate motion at 300 K that their moving together removes.

| Pair | Length (Å) | In the primitive cell | σ² at 20 K | σ² at 100 K | σ² at 200 K | σ² at 300 K | σ² at 450 K | σ² at 600 K | Correlation |
| --- | --- | --- | --- | --- | --- | --- | --- | --- | --- |
| Pt–O | 2.017 | 1 | 0.0023 | 0.0023 | 0.0024 | 0.0028 | 0.0035 | 0.0043 | 79% |
| Pt–O | 2.018 | 1 | 0.0023 | 0.0023 | 0.0024 | 0.0028 | 0.0035 | 0.0043 | 80% |
| Pt–O | 2.018 | 1 | 0.0022 | 0.0023 | 0.0025 | 0.0028 | 0.0036 | 0.0045 | 74% |
| Pt–O | 2.019 | 1 | 0.0022 | 0.0022 | 0.0025 | 0.0028 | 0.0036 | 0.0045 | 74% |
| Pt–O | 2.019 | 1 | 0.0022 | 0.0022 | 0.0025 | 0.0028 | 0.0036 | 0.0045 | 74% |
| Pt–O | 2.020 | 1 | 0.0022 | 0.0023 | 0.0025 | 0.0029 | 0.0037 | 0.0045 | 74% |
| Pt–O | 2.021 | 1 | 0.0023 | 0.0023 | 0.0024 | 0.0028 | 0.0035 | 0.0044 | 80% |
| Pt–O | 2.021 | 1 | 0.0023 | 0.0023 | 0.0024 | 0.0028 | 0.0035 | 0.0043 | 79% |
| Po–O | 2.171 | 1 | 0.0025 | 0.0026 | 0.0030 | 0.0036 | 0.0047 | 0.0060 | 70% |
| Po–O | 2.176 | 1 | 0.0025 | 0.0026 | 0.0030 | 0.0036 | 0.0048 | 0.0060 | 70% |
| Po–O | 2.181 | 1 | 0.0029 | 0.0031 | 0.0037 | 0.0046 | 0.0062 | 0.0079 | 69% |
| Po–O | 2.186 | 1 | 0.0029 | 0.0031 | 0.0037 | 0.0047 | 0.0063 | 0.0080 | 69% |
| Po–O | 2.187 | 1 | 0.0029 | 0.0031 | 0.0038 | 0.0047 | 0.0064 | 0.0082 | 68% |
| Po–O | 2.191 | 1 | 0.0030 | 0.0032 | 0.0038 | 0.0048 | 0.0065 | 0.0083 | 68% |
| Po–O | 2.346 | 1 | 0.0035 | 0.0041 | 0.0055 | 0.0073 | 0.0102 | 0.0133 | 41% |
| Po–O | 2.352 | 1 | 0.0036 | 0.0042 | 0.0057 | 0.0076 | 0.0107 | 0.0139 | 40% |
| Po–O | 2.356 | 1 | 0.0036 | 0.0042 | 0.0056 | 0.0075 | 0.0105 | 0.0136 | 40% |
| Po–O | 2.359 | 1 | 0.0036 | 0.0041 | 0.0056 | 0.0074 | 0.0104 | 0.0135 | 40% |
| Po–O | 2.780 | 1 | 0.0038 | 0.0053 | 0.0081 | 0.0113 | 0.0162 | 0.0213 | 25% |
| Po–O | 2.789 | 1 | 0.0038 | 0.0052 | 0.0080 | 0.0110 | 0.0158 | 0.0208 | 25% |
| Po–O | 2.789 | 1 | 0.0038 | 0.0053 | 0.0081 | 0.0112 | 0.0161 | 0.0211 | 24% |
| Po–O | 2.796 | 1 | 0.0038 | 0.0055 | 0.0084 | 0.0117 | 0.0168 | 0.0221 | 22% |

Where a shell is narrow, a measurement sees its thermal σ² and the static variance of its lengths added together. By kind, and split at any gap of over 0.2 Å, these are:

| Pair | Contacts in the primitive cell | Mean length (Å) | Static variance (Å²) | Thermal σ² at 20 K (Å²) | At 300 K | Range of lengths (Å) | Range of σ² at 300 K |
| --- | --- | --- | --- | --- | --- | --- | --- |
| Pt–O | 8 | 2.019 | 0.0000 | 0.0022 | 0.0028 | 2.017 to 2.021 | 0.0028 to 0.0029 |
| Po–O from 2.17 Å | 10 | 2.251 | 0.0071 | 0.0031 | 0.0056 | 2.171 to 2.359 | 0.0036 to 0.0076 |
| Po–O from 2.78 Å | 4 | 2.788 | 0.0000 | 0.0038 | 0.0113 | 2.780 to 2.796 | 0.0110 to 0.0117 |

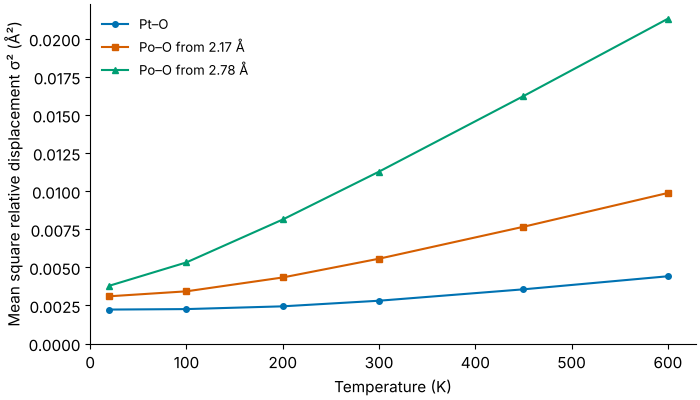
The mean σ² of each kind of near contact in S6. A stiff bond has a small value that rises slowly.

### Pair distribution

Every pair within 13.5 Å adds a Gaussian of variance σ² at its distance. With ρᵢⱼ(r) the pairs of two elements per Å and per atom, each counted from both of its atoms, ρ the atoms per Å³ and w an element's weight, G(r) = Σ wᵢ·wⱼ·ρᵢⱼ(r)/(⟨w⟩²·r) − 4πr·ρ. Here ρ = 1/14.159. For X-rays w is taken as the atomic number. At 300 K, in 1/Å²:

| r (Å) | X-rays |
| --- | --- |
| 1.20 | −1.07 |
| 1.30 | −1.15 |
| 1.40 | −1.24 |
| 1.50 | −1.33 |
| 1.60 | −1.42 |
| 1.70 | −1.51 |
| 1.80 | −1.60 |
| 1.90 | −1.46 |
| 2.00 | 0.80 |
| 2.10 | −0.26 |
| 2.20 | −0.24 |
| 2.30 | −1.09 |
| 2.40 | −1.47 |
| 2.50 | −2.01 |
| 2.60 | −2.07 |
| 2.70 | −1.89 |
| 2.80 | −1.88 |
| 2.90 | −1.74 |
| 3.00 | 0.41 |
| 3.10 | 2.74 |
| 3.20 | 0.60 |
| 3.30 | 3.05 |
| 3.40 | 6.36 |
| 3.50 | −0.18 |
| 3.60 | 0.24 |
| 3.70 | 1.84 |
| 3.80 | 0.78 |
| 3.90 | 0.84 |
| 4.00 | −1.27 |
| 4.10 | −2.73 |
| 4.20 | −1.83 |
| 4.30 | 0.25 |
| 4.40 | 1.39 |
| 4.50 | 1.54 |
| 4.60 | 1.09 |
| 4.70 | 0.04 |
| 4.80 | −1.69 |
| 4.90 | −2.90 |
| 5.00 | −2.54 |
| 5.10 | −0.91 |
| 5.20 | 0.80 |
| 5.30 | 2.16 |
| 5.40 | 1.56 |
| 5.50 | 0.37 |
| 5.60 | 0.40 |
| 5.70 | 0.66 |
| 5.80 | 0.38 |
| 5.90 | −0.58 |
| 6.00 | −2.13 |
| 6.10 | −2.34 |
| 6.20 | −0.96 |
| 6.30 | 0.23 |
| 6.40 | −0.06 |
| 6.50 | 2.08 |
| 6.60 | 5.64 |
| 6.70 | 4.26 |
| 6.80 | 0.69 |
| 6.90 | −2.65 |
| 7.00 | −4.21 |
| 7.10 | −3.64 |
| 7.20 | −1.94 |
| 7.30 | 0.93 |
| 7.40 | 2.55 |
| 7.50 | 0.14 |
| 7.60 | −1.80 |
| 7.70 | 0.52 |
| 7.80 | 3.56 |
| 7.90 | 2.78 |
| 8.00 | −0.33 |

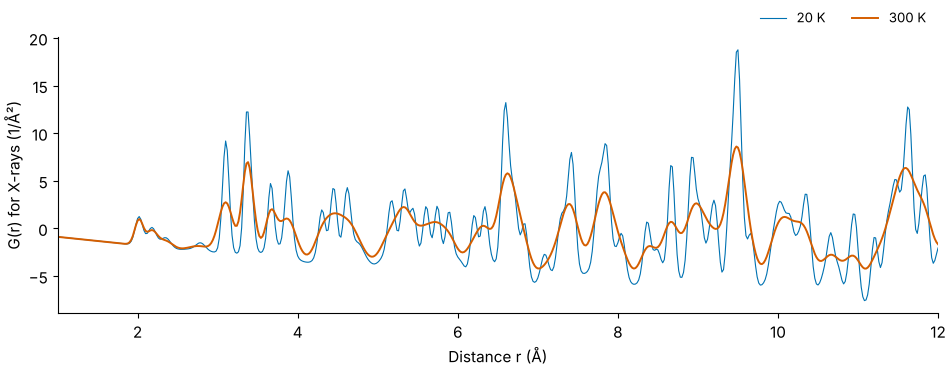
The reduced pair distribution function of S6 at 20 and 300 K, weighted for X-rays. The peaks' widths come from harmonic vibration alone, with no instrument's blur.

### Kinetic energies and isotopes

An atom's kinetic energy K is half of its share of every mode's energy, and its mean force constant is its mass times its mean square angular frequency. K exceeds the classical 3kT/2 by an amount that, when hot, goes as the force constant over the mass, so among one element's sites the stiffest draws the heavy isotopes most. Modes too soft to count elsewhere are given their classical energy here. For a nominal isotope one unit heavier than the element's mean mass m, whether or not it has one, ln β = (K/kT − 3/2)/(m + 1), to first order in the mass. For the first site below at 300 K that is (51.969/25.852 − 1.5)/(16.00 + 1) = 30.02×10⁻³. Between two phases at equilibrium the difference of their 1000 ln β is the vibrational part of the fractionation, per thousand. In the heaviest elements the nucleus's size matters more.

| Element | Atoms | Nearest neighbour (Å) | K at 20 K (meV) | K at 300 K | K at 600 K | Force constant (N/m) | 1000 ln β at 300 K | At 600 K |
| --- | --- | --- | --- | --- | --- | --- | --- | --- |
| O | 1 | 2.021 | 39.539 | 51.969 | 84.545 | 181 | 30.02 | 7.95 |
| O | 1 | 2.021 | 39.599 | 52.016 | 84.573 | 182 | 30.12 | 7.98 |
| O | 1 | 2.018 | 39.412 | 51.903 | 84.510 | 180 | 29.87 | 7.91 |
| O | 1 | 2.019 | 44.080 | 55.066 | 86.318 | 228 | 37.06 | 9.97 |
| O | 1 | 2.018 | 43.939 | 54.961 | 86.257 | 227 | 36.82 | 9.90 |
| O | 1 | 2.017 | 39.286 | 51.831 | 84.471 | 179 | 29.70 | 7.87 |
| Pt | 1 | 2.017 | 13.197 | 41.108 | 78.771 | 382 | 0.46 | 0.12 |
| Pt | 1 | 2.018 | 13.151 | 41.100 | 78.766 | 380 | 0.46 | 0.12 |
| Po | 1 | 2.176 | 10.891 | 40.149 | 78.256 | 234 | not calculated | not calculated |
| Po | 1 | 2.171 | 10.844 | 40.145 | 78.255 | 233 | not calculated | not calculated |

## Limits

The motion is harmonic, so the peaks are symmetric. These values have no error bar of their own. As relaxed in the potential, S6 has only the symmetry P1 within the tolerance used, so tensors' entries that DFT's P2_1/m forbids, and small differences between its equal sites, shouldn't be trusted. This potential isn't exactly invariant under rotation, so that need not be a real distortion. No separate long-range electric term is added to the phonons, so the splitting of longitudinal from transverse optical modes is missing at Γ and rough near it. No neutron scattering length is tabulated for Po in pymatgen, so no G(r) is given for neutrons.
